# Powder patterns and thermal motion: ThMn3Re2, polymorph F1

DFT here is VASP in r²SCAN+rVV10.

ThMn3Re2 is treated as an alloy, with no charges.

The potential here is PET-OMat (pet-omat-s v1.0.0), an open one that learned PBE and covers these elements. It has no spin–orbit coupling, and no bar covers that. Th is given a mass of 232.04, and the heat and damage of radioactive decay are left out.

A powder pattern is how a laboratory would recognise the phase. The lines' places follow from the cell by Bragg's law, λ = 2d sin θ, and their strengths from the structure factor F = Σ f·exp(−2π² g·U·g)·exp(2πi g·r), summed over the atoms. Here g is the reciprocal vector of length 1/d, r an atom's place, U its tensor of mean square displacements, and f its scattering strength. For X-rays f starts at the atomic number and falls with sin θ/λ, and for neutrons it's a fixed length, which doesn't grow with the atomic number. Both come from standard tables for neutral, natural atoms. The wavelength is set to λ = 1.5406 Å (copper Kα₁) throughout.

Polymorph F1's values are those of ordering F1-1 (C2/m, 36 atoms) alone. It stands for 100% of the weight at 300 K, which is its own and that of any other orderings that weren't calculated and are assigned to it. It is periodic, so disorder among the sites isn't included.

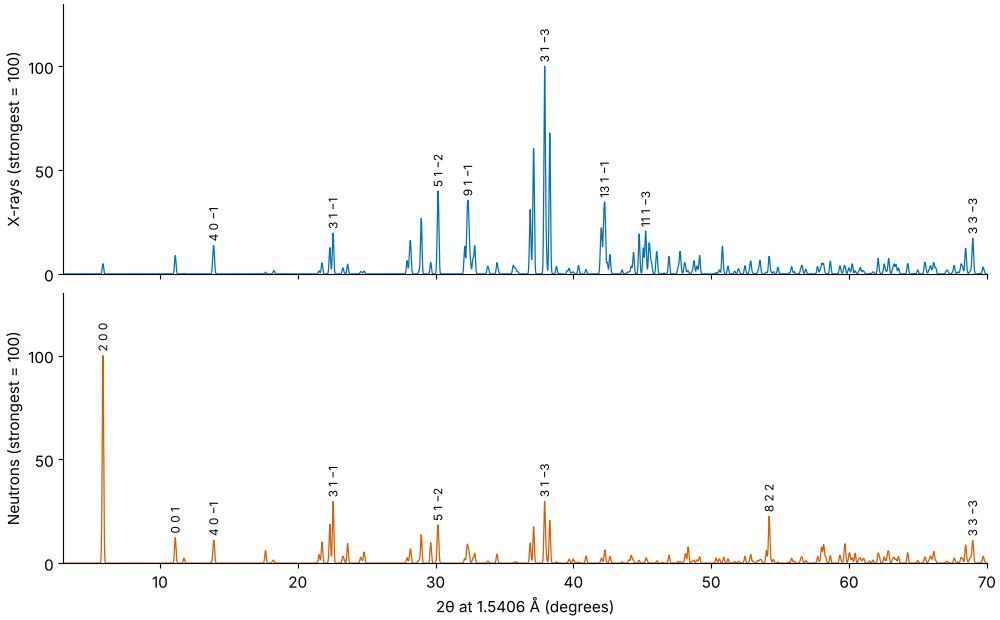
The calculated powder pattern of F1, for X-rays (top) and neutrons (bottom). Lines are given a full width of 0.12°, and some strong peaks are labelled, in the conventional cell of F1, by the reflection that adds the most at their top.

## Polymorph F1

DFT's static cell, in C2/m, has a = 31.080, b = 4.688 and c = 8.206 Å, with α = 90.0°, β = 104.9° and γ = 90.0°. The thermal strain comes from PET-OMat's phonons in twelve strained cells. To first order it is the elastic compliance times Σ E·γ/V, where E is a mode's energy with its zero-point part, γ its Grüneisen tensor and V the volume. At 300 K that gives 0.32%, 0.21% and 0.42% along a, b and c. The cell then has a = 31.179, b = 4.698 and c = 8.240 Å, with α = 90.0°, β = 105.1° and γ = 90.0°, which is 0.9% larger in volume. The fractional coordinates are left as DFT's.

### Thermal motion

An atom of mass m has U = Σ E·e·e*/(m·ω²), averaged over the mesh's wave vectors and summed over the branches, where E is a mode's energy with its zero-point part and e the atom's part of its eigenvector. These come from PET-OMat's harmonic phonons, on a mesh of 14×8×4. A finite mesh misses a little of the longest waves' motion. At 300 K the distinct sites have the following, in Å², with B = 8π²U for the mean.

| Element and Wyckoff letter | x | y | z | Least U | Middle | Greatest | Mean U | B |
| --- | --- | --- | --- | --- | --- | --- | --- | --- |
| Mn i | 0.3616 | 0.0000 | 0.5248 | 0.0063 | 0.0065 | 0.0070 | 0.0066 | 0.52 |
| Mn j | 0.0665 | 0.7533 | 0.9792 | 0.0040 | 0.0043 | 0.0057 | 0.0047 | 0.37 |
| Mn i | 0.0632 | 0.5000 | 0.2335 | 0.0040 | 0.0043 | 0.0050 | 0.0044 | 0.35 |
| Mn c | 0.5000 | 0.5000 | 0.5000 | 0.0040 | 0.0043 | 0.0052 | 0.0045 | 0.35 |
| Mn i | 0.3652 | 0.5000 | 0.3817 | 0.0061 | 0.0072 | 0.0074 | 0.0069 | 0.55 |
| Mn j | 0.4376 | 0.2460 | 0.5232 | 0.0038 | 0.0044 | 0.0059 | 0.0047 | 0.37 |
| Mn i | 0.4357 | 0.5000 | 0.2684 | 0.0041 | 0.0041 | 0.0060 | 0.0048 | 0.38 |
| Mn b | 0.5000 | 0.0000 | 0.0000 | 0.0042 | 0.0046 | 0.0054 | 0.0047 | 0.37 |
| Re i | 0.3948 | 0.0000 | 0.2462 | 0.0039 | 0.0045 | 0.0055 | 0.0046 | 0.36 |
| Re i | 0.4852 | 0.0000 | 0.3149 | 0.0037 | 0.0038 | 0.0042 | 0.0039 | 0.31 |
| Re i | 0.1391 | 0.5000 | 0.1563 | 0.0052 | 0.0054 | 0.0074 | 0.0060 | 0.47 |
| Re i | 0.2226 | 0.5000 | 0.2196 | 0.0056 | 0.0085 | 0.0110 | 0.0084 | 0.66 |
| Re i | 0.1056 | 0.0000 | 0.2728 | 0.0040 | 0.0042 | 0.0044 | 0.0042 | 0.33 |
| Re i | 0.4855 | 0.5000 | 0.8223 | 0.0036 | 0.0038 | 0.0042 | 0.0039 | 0.30 |
| Th i | 0.2825 | 0.0000 | 0.1762 | 0.0081 | 0.0091 | 0.0103 | 0.0092 | 0.72 |
| Th i | 0.2047 | 0.0000 | 0.4347 | 0.0054 | 0.0088 | 0.0111 | 0.0084 | 0.67 |
| Th i | 0.1612 | 0.0000 | 0.9829 | 0.0063 | 0.0068 | 0.0073 | 0.0068 | 0.54 |

| T (K) | Mean U of Mn | Mean U of Re | Mean U of Th |
| --- | --- | --- | --- |
| 0 | 0.0016 | 0.0009 | 0.0011 |
| 100 | 0.0023 | 0.0019 | 0.0029 |
| 200 | 0.0036 | 0.0035 | 0.0055 |
| 300 | 0.0051 | 0.0051 | 0.0081 |
| 400 | 0.0067 | 0.0068 | 0.0108 |
| 600 | 0.0099 | 0.0102 | 0.0162 |
| 900 | 0.0147 | 0.0153 | 0.0242 |

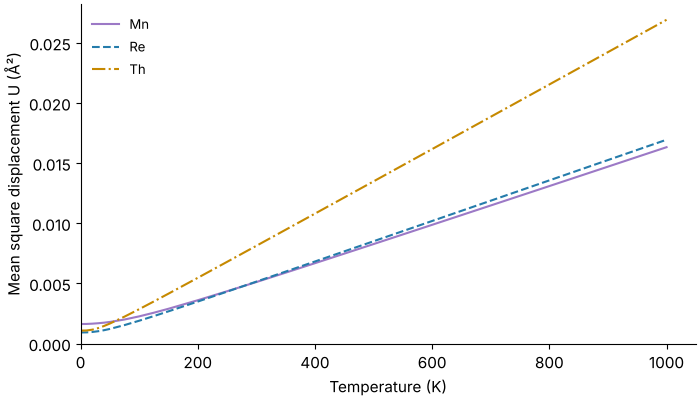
The harmonic mean square displacement along one direction in F1, averaged over directions and over each element's atoms. What remains at 0 K is zero-point motion.

### The strongest X-ray line, worked through

For 3 1 −3, d = 2.3712 Å, so 2θ = 37.91° and sin θ/λ = 0.2109 per Å. Each element's sum is over its atoms in the calculated cell of 36, and holds their phases and thermal factors.

| Element | f (electrons) | Sum, real part | Imaginary part |
| --- | --- | --- | --- |
| Mn | 18.65 | −1.849 | 0.000 |
| Re | 62.53 | −11.542 | 0.000 |
| Th | 74.02 | −3.431 | 0.000 |

Adding f times each sum gives |F| = 1010.2 electrons. The line's strength is |F|² times the number of equivalent reflections, 4, times the Lorentz and polarisation factor (1 + cos²2θ)/(sin²θ·cos θ) = 16.3. Neutrons have the same form without the factor 1 + cos²2θ.

### Lines

From 2θ = 3.1° to 70°, 179 distinct reflections reach 1% of the strongest for X-rays or for neutrons. These are the 150 strongest. Reflections that overlap are listed apart.

| h k l | d (Å) | 2θ (°) | Equivalents | X-ray F (electrons) | X-ray strength (strongest = 100) | Neutron F (fm) | Neutron strength (strongest = 100) |
| --- | --- | --- | --- | --- | --- | --- | --- |
| 2 0 0 | 15.0538 | 5.87 | 2 | 46.7 | 5.0 | 57.0 | 100.0 |
| 0 0 1 | 7.9570 | 11.11 | 2 | 106.2 | 7.1 | 35.9 | 11.2 |
| 2 0 −1 | 7.9385 | 11.14 | 2 | 56.9 | 2.0 | 12.1 | 1.3 |
| 4 0 0 | 7.5269 | 11.75 | 2 | 20.2 | 0.2 | 17.7 | 2.4 |
| 2 0 1 | 6.3827 | 13.86 | 2 | 141.2 | 8.1 | 27.4 | 4.2 |
| 4 0 −1 | 6.3542 | 13.93 | 2 | 147.4 | 8.7 | 39.7 | 8.7 |
| 6 0 0 | 5.0179 | 17.66 | 2 | 59.2 | 0.9 | 42.1 | 6.1 |
| 6 0 −1 | 4.8512 | 18.27 | 2 | 86.0 | 1.7 | 15.6 | 0.8 |
| 2 0 −2 | 4.1200 | 21.55 | 2 | 96.0 | 1.5 | 42.0 | 4.1 |
| 1 1 −1 | 4.0813 | 21.76 | 4 | 129.4 | 5.4 | 47.0 | 10.2 |
| 0 0 2 | 3.9785 | 22.33 | 2 | 285.5 | 12.4 | 91.0 | 18.1 |
| 3 1 −1 | 3.9367 | 22.57 | 4 | 250.9 | 18.7 | 82.3 | 29.0 |
| 6 0 1 | 3.8201 | 23.27 | 2 | 142.1 | 2.8 | 37.6 | 2.9 |
| 8 0 0 | 3.7635 | 23.62 | 2 | 188.9 | 4.8 | 69.6 | 9.5 |
| 2 0 2 | 3.6210 | 24.57 | 2 | 92.6 | 1.1 | 38.1 | 2.6 |
| 5 1 −1 | 3.5842 | 24.82 | 4 | 76.7 | 1.4 | 37.4 | 5.0 |
| 4 0 2 | 3.1914 | 27.93 | 2 | 261.9 | 6.5 | 42.8 | 2.6 |
| 7 1 0 | 3.1721 | 28.11 | 4 | 112.8 | 2.4 | 15.4 | 0.7 |
| 5 1 1 | 3.1695 | 28.13 | 4 | 193.1 | 7.0 | 26.5 | 2.0 |
| 7 1 −1 | 3.1626 | 28.19 | 4 | 244.6 | 11.1 | 44.7 | 5.6 |
| 10 0 −1 | 3.0947 | 28.83 | 2 | 137.2 | 1.7 | 31.9 | 1.4 |
| 3 1 −2 | 3.0803 | 28.96 | 4 | 390.8 | 26.8 | 71.6 | 13.7 |
| 10 0 0 | 3.0108 | 29.65 | 2 | 260.5 | 5.7 | 88.1 | 9.9 |
| 1 1 2 | 2.9625 | 30.14 | 4 | 303.5 | 14.9 | 61.5 | 9.3 |
| 5 1 −2 | 2.9569 | 30.20 | 4 | 442.5 | 31.5 | 70.3 | 12.2 |
| 6 0 2 | 2.7850 | 32.11 | 2 | 438.1 | 13.5 | 44.9 | 2.2 |
| 10 0 −2 | 2.7724 | 32.26 | 2 | 217.0 | 3.3 | 33.4 | 1.2 |
| 7 1 1 | 2.7696 | 32.30 | 4 | 385.7 | 20.7 | 55.2 | 6.6 |
| 9 1 −1 | 2.7634 | 32.37 | 4 | 398.4 | 22.0 | 41.7 | 3.8 |
| 3 1 2 | 2.7582 | 32.43 | 4 | 294.9 | 12.0 | 40.3 | 3.5 |
| 7 1 −2 | 2.7506 | 32.53 | 4 | 200.1 | 5.5 | 11.3 | 0.3 |
| 2 0 −3 | 2.7364 | 32.70 | 2 | 242.3 | 4.0 | 36.6 | 1.4 |
| 4 0 −3 | 2.7342 | 32.73 | 2 | 220.9 | 3.3 | 31.3 | 1.0 |
| 9 1 0 | 2.7248 | 32.84 | 4 | 317.7 | 13.5 | 46.9 | 4.6 |
| 0 0 3 | 2.6523 | 33.77 | 2 | 213.9 | 2.9 | 27.6 | 0.8 |
| 6 0 −3 | 2.6462 | 33.85 | 2 | 183.3 | 2.1 | 23.6 | 0.6 |
| 10 0 1 | 2.6011 | 34.45 | 2 | 297.0 | 5.3 | 66.7 | 4.3 |
| 5 1 2 | 2.5175 | 35.63 | 4 | 191.1 | 4.1 | 7.8 | 0.1 |
| 2 0 3 | 2.5033 | 35.84 | 2 | 169.7 | 1.6 | 19.5 | 0.3 |
| 8 0 2 | 2.4362 | 36.87 | 2 | 777.2 | 31.5 | 106.6 | 9.6 |
| 12 0 −2 | 2.4256 | 37.03 | 2 | 212.2 | 2.3 | 16.4 | 0.2 |
| 9 1 1 | 2.4253 | 37.04 | 4 | 181.3 | 3.4 | 10.9 | 0.2 |
| 11 1 −1 | 2.4201 | 37.12 | 4 | 763.8 | 59.9 | 101.9 | 17.4 |
| 3 1 −3 | 2.3712 | 37.91 | 4 | 1010.2 | 100.0 | 134.7 | 29.3 |
| 11 1 0 | 2.3648 | 38.02 | 4 | 370.5 | 13.4 | 52.4 | 4.4 |
| 0 2 0 | 2.3489 | 38.29 | 2 | 1199.9 | 69.0 | 161.1 | 20.6 |
| 2 2 0 | 2.3208 | 38.77 | 4 | 170.2 | 2.7 | 14.4 | 0.3 |
| 7 1 2 | 2.2766 | 39.55 | 4 | 132.3 | 1.6 | 14.2 | 0.3 |
| 11 1 −2 | 2.2689 | 39.69 | 4 | 175.2 | 2.7 | 36.3 | 2.0 |
| 0 2 1 | 2.2528 | 39.99 | 4 | 94.5 | 0.8 | 35.3 | 1.8 |
| 12 0 1 | 2.2322 | 40.37 | 2 | 312.6 | 4.2 | 28.3 | 0.6 |
| 4 2 −1 | 2.2032 | 40.93 | 4 | 115.7 | 1.1 | 41.2 | 2.4 |
| 14 0 0 | 2.1505 | 41.98 | 2 | 513.9 | 10.3 | 18.0 | 0.2 |
| 10 0 2 | 2.1473 | 42.05 | 2 | 549.6 | 11.8 | 58.9 | 2.3 |
| 3 1 3 | 2.1470 | 42.05 | 4 | 265.9 | 5.5 | 0.6 | 0.0 |
| 9 1 −3 | 2.1406 | 42.18 | 4 | 295.0 | 6.7 | 0.9 | 0.0 |
| 11 1 1 | 2.1394 | 42.21 | 4 | 423.5 | 13.8 | 24.8 | 0.8 |
| 14 0 −2 | 2.1386 | 42.22 | 2 | 336.0 | 4.4 | 8.8 | 0.1 |
| 13 1 −1 | 2.1351 | 42.30 | 4 | 599.0 | 27.6 | 67.9 | 6.1 |
| 6 2 0 | 2.1273 | 42.46 | 4 | 270.0 | 5.6 | 2.6 | 0.0 |
| 12 0 −3 | 2.1181 | 42.65 | 2 | 498.0 | 9.3 | 64.7 | 2.7 |
| 13 1 0 | 2.0772 | 43.54 | 4 | 164.5 | 1.9 | 22.3 | 0.6 |
| 9 1 2 | 2.0544 | 44.04 | 4 | 124.2 | 1.1 | 35.3 | 1.5 |
| 13 1 −2 | 2.0475 | 44.20 | 4 | 230.3 | 3.7 | 55.1 | 3.7 |
| 2 2 −2 | 2.0406 | 44.36 | 4 | 216.2 | 3.2 | 13.9 | 0.2 |
| 6 0 −4 | 2.0397 | 44.38 | 2 | 453.1 | 7.1 | 14.4 | 0.1 |
| 0 2 2 | 2.0226 | 44.77 | 4 | 518.0 | 18.1 | 33.3 | 1.3 |
| 5 1 3 | 2.0096 | 45.08 | 4 | 436.7 | 12.7 | 8.8 | 0.1 |
| 11 1 −3 | 2.0026 | 45.24 | 4 | 549.2 | 19.9 | 28.9 | 1.0 |
| 8 2 0 | 1.9925 | 45.49 | 4 | 440.2 | 12.6 | 11.3 | 0.1 |
| 0 0 4 | 1.9892 | 45.56 | 2 | 461.5 | 6.9 | 5.2 | 0.0 |
| 8 0 −4 | 1.9846 | 45.68 | 2 | 401.6 | 5.2 | 5.5 | 0.0 |
| 2 2 2 | 1.9705 | 46.02 | 4 | 319.1 | 6.5 | 12.2 | 0.2 |
| 6 2 −2 | 1.9684 | 46.08 | 4 | 307.9 | 6.0 | 29.6 | 1.0 |
| 14 0 −3 | 1.9344 | 46.93 | 2 | 531.2 | 8.6 | 82.8 | 3.8 |
| 2 0 4 | 1.9087 | 47.60 | 2 | 326.6 | 3.1 | 38.2 | 0.8 |
| 13 1 1 | 1.9042 | 47.72 | 4 | 313.4 | 5.7 | 10.0 | 0.1 |
| 16 0 −2 | 1.9029 | 47.76 | 2 | 424.6 | 5.3 | 25.6 | 0.4 |
| 15 1 −1 | 1.9007 | 47.82 | 4 | 164.1 | 1.6 | 17.6 | 0.3 |
| 4 2 2 | 1.8916 | 48.06 | 4 | 284.2 | 4.6 | 28.4 | 0.9 |
| 8 2 −2 | 1.8887 | 48.14 | 4 | 207.8 | 2.5 | 64.0 | 4.3 |
| 16 0 0 | 1.8817 | 48.33 | 2 | 175.9 | 0.9 | 119.2 | 7.5 |
| 7 1 3 | 1.8663 | 48.75 | 4 | 340.7 | 6.5 | 38.1 | 1.5 |
| 13 1 −3 | 1.8592 | 48.95 | 4 | 231.4 | 3.0 | 27.1 | 0.8 |
| 10 2 0 | 1.8519 | 49.16 | 4 | 392.4 | 8.4 | 50.8 | 2.6 |
| 4 0 4 | 1.8105 | 50.36 | 2 | 163.0 | 0.7 | 70.7 | 2.5 |
| 1 1 4 | 1.8024 | 50.60 | 4 | 142.8 | 1.0 | 41.0 | 1.6 |
| 6 2 2 | 1.7954 | 50.81 | 4 | 516.2 | 13.5 | 11.4 | 0.1 |
| 10 2 −2 | 1.7921 | 50.91 | 4 | 94.5 | 0.5 | 54.3 | 2.8 |
| 2 2 −3 | 1.7824 | 51.21 | 4 | 209.7 | 2.2 | 35.1 | 1.2 |
| 4 2 −3 | 1.7818 | 51.23 | 4 | 184.0 | 1.7 | 31.4 | 0.9 |
| 0 2 3 | 1.7584 | 51.96 | 4 | 186.6 | 1.7 | 26.0 | 0.6 |
| 10 2 1 | 1.7432 | 52.45 | 4 | 287.0 | 3.9 | 59.6 | 3.3 |
| 3 1 4 | 1.7303 | 52.87 | 4 | 337.2 | 5.3 | 65.2 | 3.9 |
| 15 1 1 | 1.7102 | 53.54 | 4 | 345.2 | 5.4 | 36.1 | 1.2 |
| 14 0 −4 | 1.6965 | 54.01 | 2 | 199.9 | 0.9 | 118.6 | 6.2 |
| 8 2 2 | 1.6908 | 54.20 | 4 | 442.5 | 8.6 | 160.6 | 22.5 |
| 17 1 −2 | 1.6818 | 54.52 | 4 | 160.3 | 1.1 | 46.4 | 1.9 |
| 18 0 0 | 1.6726 | 54.84 | 2 | 390.5 | 3.3 | 33.0 | 0.5 |
| 6 0 −5 | 1.6451 | 55.84 | 2 | 398.4 | 3.2 | 75.5 | 2.4 |
| 2 0 −5 | 1.6274 | 56.50 | 2 | 326.9 | 2.1 | 68.0 | 1.9 |
| 8 0 −5 | 1.6250 | 56.59 | 2 | 393.8 | 3.1 | 75.9 | 2.3 |
| 12 2 1 | 1.6180 | 56.86 | 4 | 235.6 | 2.2 | 36.8 | 1.1 |
| 11 1 3 | 1.5960 | 57.72 | 4 | 294.7 | 3.3 | 35.9 | 1.0 |
| 8 0 4 | 1.5957 | 57.73 | 2 | 141.9 | 0.4 | 76.1 | 2.3 |
| 0 0 5 | 1.5914 | 57.90 | 2 | 293.7 | 1.6 | 44.2 | 0.8 |
| 16 0 −4 | 1.5886 | 58.01 | 2 | 483.9 | 4.4 | 137.0 | 7.4 |
| 14 2 0 | 1.5861 | 58.11 | 4 | 250.3 | 2.3 | 27.7 | 0.6 |
| 10 2 2 | 1.5847 | 58.17 | 4 | 300.6 | 3.4 | 104.3 | 8.5 |
| 14 2 −2 | 1.5813 | 58.31 | 4 | 74.8 | 0.2 | 62.2 | 3.0 |
| 12 2 −3 | 1.5730 | 58.64 | 4 | 413.4 | 6.3 | 69.0 | 3.7 |
| 7 1 4 | 1.5563 | 59.33 | 4 | 290.2 | 3.0 | 65.9 | 3.3 |
| 17 1 1 | 1.5489 | 59.65 | 4 | 220.1 | 1.7 | 31.9 | 0.8 |
| 3 1 −5 | 1.5476 | 59.70 | 4 | 265.5 | 2.5 | 98.0 | 7.2 |
| 19 1 −1 | 1.5464 | 59.75 | 4 | 119.5 | 0.5 | 51.1 | 2.0 |
| 6 2 −4 | 1.5401 | 60.02 | 4 | 168.0 | 1.0 | 70.8 | 3.7 |
| 1 3 −1 | 1.5384 | 60.09 | 4 | 99.8 | 0.3 | 47.5 | 1.7 |
| 19 1 −2 | 1.5352 | 60.23 | 4 | 375.8 | 4.9 | 58.4 | 2.5 |
| 3 3 −1 | 1.5303 | 60.45 | 4 | 203.7 | 1.4 | 80.2 | 4.7 |
| 1 1 −5 | 1.5243 | 60.71 | 4 | 178.8 | 1.1 | 50.6 | 1.9 |
| 9 1 −5 | 1.5216 | 60.83 | 4 | 305.2 | 3.1 | 57.6 | 2.4 |
| 8 2 −4 | 1.5160 | 61.08 | 4 | 171.7 | 1.0 | 51.1 | 1.9 |
| 14 2 −3 | 1.4932 | 62.11 | 4 | 479.3 | 7.4 | 78.7 | 4.4 |
| 10 0 4 | 1.4910 | 62.21 | 2 | 154.1 | 0.4 | 79.9 | 2.3 |
| 11 1 −5 | 1.4836 | 62.56 | 4 | 350.4 | 3.9 | 62.3 | 2.7 |
| 16 2 −2 | 1.4785 | 62.80 | 4 | 180.4 | 1.0 | 75.2 | 3.9 |
| 13 1 3 | 1.4767 | 62.88 | 4 | 474.2 | 7.1 | 77.7 | 4.2 |
| 16 2 0 | 1.4685 | 63.28 | 4 | 380.7 | 4.5 | 61.8 | 2.6 |
| 9 1 4 | 1.4656 | 63.41 | 4 | 382.5 | 4.5 | 52.0 | 1.9 |
| 3 3 −2 | 1.4620 | 63.59 | 4 | 306.6 | 2.9 | 68.0 | 3.2 |
| 1 3 2 | 1.4487 | 64.24 | 4 | 242.1 | 1.8 | 58.2 | 2.3 |
| 5 3 −2 | 1.4481 | 64.27 | 4 | 343.6 | 3.5 | 66.3 | 3.0 |
| 4 2 4 | 1.4339 | 64.99 | 4 | 257.4 | 1.9 | 41.8 | 1.2 |
| 7 3 1 | 1.4244 | 65.48 | 4 | 310.4 | 2.8 | 49.9 | 1.6 |
| 9 3 −1 | 1.4236 | 65.52 | 4 | 295.0 | 2.5 | 40.7 | 1.1 |
| 9 3 0 | 1.4182 | 65.80 | 4 | 249.6 | 1.8 | 43.9 | 1.3 |
| 18 0 2 | 1.4160 | 65.91 | 2 | 490.7 | 3.4 | 94.8 | 2.9 |
| 16 2 −3 | 1.4118 | 66.13 | 4 | 235.2 | 1.6 | 33.9 | 0.7 |
| 21 1 −1 | 1.4113 | 66.16 | 4 | 365.6 | 3.8 | 81.6 | 4.3 |
| 21 1 −2 | 1.4087 | 66.30 | 4 | 302.3 | 2.6 | 29.8 | 0.6 |
| 5 1 5 | 1.3841 | 67.64 | 4 | 368.4 | 3.6 | 62.4 | 2.4 |
| 14 2 −4 | 1.3753 | 68.12 | 4 | 402.9 | 4.3 | 60.9 | 2.3 |
| 6 0 −6 | 1.3733 | 68.24 | 2 | 514.6 | 3.5 | 82.1 | 2.1 |
| 11 3 −1 | 1.3694 | 68.46 | 4 | 608.8 | 9.7 | 97.3 | 5.8 |
| 15 1 3 | 1.3693 | 68.47 | 4 | 222.7 | 1.3 | 59.9 | 2.2 |
| 21 1 −3 | 1.3642 | 68.75 | 4 | 186.8 | 0.9 | 57.1 | 2.0 |
| 18 2 0 | 1.3624 | 68.86 | 4 | 240.6 | 1.5 | 61.1 | 2.3 |
| 3 3 −3 | 1.3604 | 68.97 | 4 | 802.6 | 16.6 | 129.5 | 10.2 |
| 11 3 0 | 1.3591 | 69.05 | 4 | 290.5 | 2.2 | 50.0 | 1.5 |
| 6 2 −5 | 1.3475 | 69.73 | 4 | 360.8 | 3.3 | 73.4 | 3.2 |

## Limits

Texture, absorption, anomalous scattering and diffuse scattering are left out. Each ordering is periodic, so lines that come only from its order would be weaker, broader or absent in a disordered sample. The neutron pattern is the nuclei's alone, with no magnetic lines. As relaxed in the potential, F1 has only the symmetry P1 within the tolerance used, so tensors' entries that DFT's C2/m forbids, and small differences between its equal sites, shouldn't be trusted. This potential isn't exactly invariant under rotation, so that need not be a real distortion. Fluorescence from Mn would raise the background at this wavelength (copper Kα₁).
